# Powder patterns and thermal motion: Os5Pd3, polymorph S1

DFT here is VASP in r²SCAN+rVV10.

Os5Pd3 is treated as an alloy, with no charges.

The phonons here are calculated in the learned interatomic potential that was used for the structure search.

A powder pattern is how a laboratory would recognise the phase. The lines' places follow from the cell by Bragg's law, λ = 2d sin θ, and their strengths from the structure factor F = Σ f·exp(−2π² g·U·g)·exp(2πi g·r), summed over the atoms. Here g is the reciprocal vector of length 1/d, r an atom's place, U its tensor of mean square displacements, and f its scattering strength. For X-rays f starts at the atomic number and falls with sin θ/λ, and for neutrons it's a fixed length, which doesn't grow with the atomic number. Both come from standard tables for neutral, natural atoms. The wavelength is set to λ = 1.5406 Å (copper Kα₁) throughout.

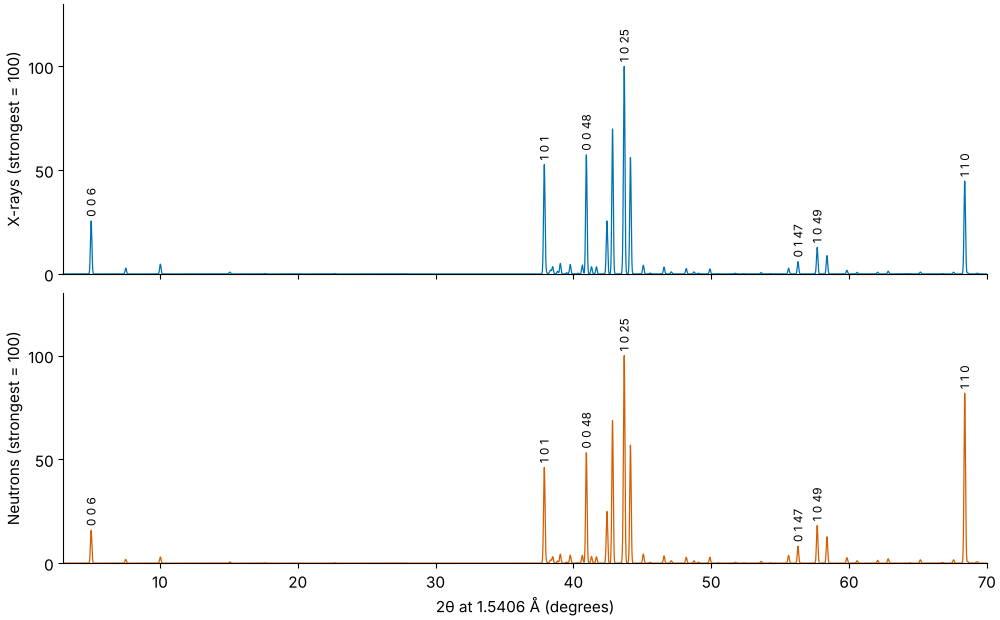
The calculated powder pattern of S1, for X-rays (top) and neutrons (bottom). Lines are given a full width of 0.12°, and some strong peaks are labelled, in the conventional cell of S1, by the reflection that adds the most at their top.

## Polymorph S1

DFT's static cell, in R3m, has a = 2.736, b = 2.736 and c = 105.416 Å, with α = 90.0°, β = 90.0° and γ = 120.0°. The thermal strain comes from the learned potential's phonons in twelve strained cells. To first order it is the elastic compliance times Σ E·γ/V, where E is a mode's energy with its zero-point part, γ its Grüneisen tensor and V the volume. At 300 K that gives 0.19%, 0.19% and 0.29% along a, b and c. The cell then has a = 2.741, b = 2.741 and c = 105.721 Å, with α = 90.0°, β = 90.0° and γ = 120.0°, which is 0.7% larger in volume. The fractional coordinates are left as DFT's.

### Thermal motion

An atom of mass m has U = Σ E·e·e*/(m·ω²), averaged over the mesh's wave vectors and summed over the branches, where E is a mode's energy with its zero-point part and e the atom's part of its eigenvector. These come from the learned potential's harmonic phonons, on a mesh of 24×24×2. A finite mesh misses a little of the longest waves' motion. At 300 K the distinct sites have the following, in Å², with B = 8π²U for the mean.

| Element and Wyckoff letter | x | y | z | Least U | Middle | Greatest | Mean U | B |
| --- | --- | --- | --- | --- | --- | --- | --- | --- |
| Pd a | 0.0000 | 0.0000 | 0.7607 | 0.0045 | 0.0048 | 0.0048 | 0.0047 | 0.37 |
| Pd a | 0.6667 | 0.3333 | 0.8039 | 0.0034 | 0.0038 | 0.0038 | 0.0037 | 0.29 |
| Pd a | 0.3333 | 0.6667 | 0.7822 | 0.0043 | 0.0046 | 0.0046 | 0.0045 | 0.35 |
| Pd a | 0.6667 | 0.3333 | 0.7391 | 0.0045 | 0.0048 | 0.0048 | 0.0047 | 0.37 |
| Pd a | 0.3333 | 0.6667 | 0.7174 | 0.0043 | 0.0047 | 0.0047 | 0.0046 | 0.36 |
| Pd a | 0.6667 | 0.3333 | 0.6957 | 0.0033 | 0.0036 | 0.0036 | 0.0035 | 0.28 |
| Os a | 0.6667 | 0.3333 | 0.9267 | 0.0017 | 0.0017 | 0.0018 | 0.0018 | 0.14 |
| Os a | 0.3333 | 0.6667 | 0.9881 | 0.0018 | 0.0018 | 0.0019 | 0.0018 | 0.14 |
| Os a | 0.6667 | 0.3333 | 0.9677 | 0.0018 | 0.0018 | 0.0019 | 0.0019 | 0.15 |
| Os a | 0.3333 | 0.6667 | 0.9471 | 0.0018 | 0.0018 | 0.0019 | 0.0018 | 0.14 |
| Os a | 0.6667 | 0.3333 | 0.8449 | 0.0018 | 0.0018 | 0.0020 | 0.0018 | 0.14 |
| Os a | 0.3333 | 0.6667 | 0.9063 | 0.0017 | 0.0017 | 0.0018 | 0.0018 | 0.14 |
| Os a | 0.6667 | 0.3333 | 0.8859 | 0.0018 | 0.0018 | 0.0019 | 0.0018 | 0.14 |
| Os a | 0.3333 | 0.6667 | 0.8653 | 0.0018 | 0.0018 | 0.0019 | 0.0019 | 0.15 |
| Os a | 0.3333 | 0.6667 | 0.8250 | 0.0022 | 0.0023 | 0.0023 | 0.0023 | 0.18 |
| Os a | 0.0000 | 0.0000 | 0.6747 | 0.0022 | 0.0023 | 0.0023 | 0.0022 | 0.18 |

| T (K) | Mean U of Pd | Mean U of Os |
| --- | --- | --- |
| 0 | 0.0011 | 0.0006 |
| 100 | 0.0017 | 0.0008 |
| 200 | 0.0029 | 0.0013 |
| 300 | 0.0043 | 0.0019 |
| 400 | 0.0056 | 0.0025 |
| 600 | 0.0084 | 0.0037 |
| 900 | 0.0125 | 0.0055 |

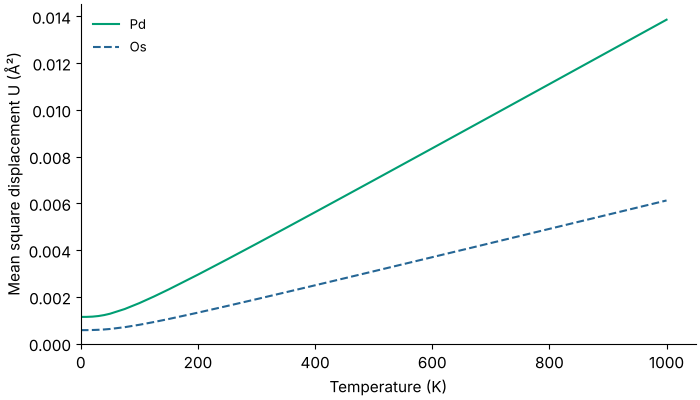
The harmonic mean square displacement along one direction in S1, averaged over directions and over each element's atoms. What remains at 0 K is zero-point motion.

### The strongest X-ray line, worked through

For 1 0 25, d = 2.0700 Å, so 2θ = 43.69° and sin θ/λ = 0.2415 per Å. Each element's sum is over its atoms in the calculated cell of 16, and holds their phases and thermal factors.

| Element | f (electrons) | Sum, real part | Imaginary part |
| --- | --- | --- | --- |
| Pd | 34.78 | 3.230 | 0.594 |
| Os | 61.14 | 7.280 | −4.465 |

Adding f times each sum gives |F| = 611.9 electrons. The line's strength is |F|² times the number of equivalent reflections, 6, times the Lorentz and polarisation factor (1 + cos²2θ)/(sin²θ·cos θ) = 11.8. Neutrons have the same form without the factor 1 + cos²2θ.

### Lines

From 2θ = 3.1° to 70°, 37 distinct reflections reach 1% of the strongest for X-rays or for neutrons. Reflections that overlap are listed apart.

| h k l | d (Å) | 2θ (°) | Equivalents | X-ray F (electrons) | X-ray strength (strongest = 100) | Neutron F (fm) | Neutron strength (strongest = 100) |
| --- | --- | --- | --- | --- | --- | --- | --- |
| 0 0 6 | 17.6202 | 5.01 | 2 | 58.5 | 26.8 | 9.2 | 16.7 |
| 0 0 9 | 11.7468 | 7.52 | 2 | 29.2 | 3.0 | 4.7 | 1.9 |
| 0 0 12 | 8.8101 | 10.03 | 2 | 50.6 | 5.0 | 8.0 | 3.2 |
| 1 0 1 | 2.3732 | 37.88 | 6 | 312.3 | 35.8 | 52.3 | 31.0 |
| 0 1 2 | 2.3714 | 37.91 | 6 | 244.1 | 21.8 | 41.5 | 19.5 |
| 1 0 7 | 2.3450 | 38.35 | 6 | 69.9 | 1.7 | 11.4 | 1.5 |
| 0 1 8 | 2.3364 | 38.50 | 6 | 101.8 | 3.7 | 17.2 | 3.3 |
| 1 0 10 | 2.3161 | 38.85 | 6 | 62.2 | 1.3 | 10.1 | 1.1 |
| 0 1 11 | 2.3046 | 39.05 | 6 | 124.2 | 5.3 | 20.6 | 4.6 |
| 0 1 14 | 2.2646 | 39.77 | 6 | 120.8 | 4.8 | 19.8 | 4.1 |
| 0 1 17 | 2.2177 | 40.65 | 6 | 119.5 | 4.5 | 19.9 | 4.0 |
| 0 0 48 | 2.2025 | 40.94 | 2 | 765.7 | 60.4 | 130.5 | 56.0 |
| 1 0 19 | 2.1834 | 41.32 | 6 | 109.8 | 3.7 | 18.5 | 3.3 |
| 0 1 20 | 2.1655 | 41.67 | 6 | 110.5 | 3.6 | 18.3 | 3.2 |
| 1 0 22 | 2.1283 | 42.44 | 6 | 306.7 | 26.8 | 53.2 | 26.2 |
| 0 1 23 | 2.1092 | 42.84 | 6 | 513.1 | 73.5 | 89.1 | 72.3 |
| 0 0 51 | 2.0730 | 43.63 | 2 | 357.8 | 11.4 | 63.1 | 11.7 |
| 1 0 25 | 2.0700 | 43.69 | 6 | 611.9 | 100.0 | 106.6 | 100.0 |
| 0 1 26 | 2.0500 | 44.14 | 6 | 475.6 | 59.0 | 83.2 | 59.8 |
| 1 0 28 | 2.0096 | 45.08 | 6 | 133.2 | 4.4 | 23.5 | 4.6 |
| 1 0 31 | 1.9483 | 46.58 | 6 | 122.2 | 3.5 | 21.5 | 3.6 |
| 0 1 32 | 1.9278 | 47.10 | 6 | 69.1 | 1.1 | 12.4 | 1.2 |
| 1 0 34 | 1.8868 | 48.19 | 6 | 113.2 | 2.7 | 20.1 | 3.0 |
| 0 1 35 | 1.8664 | 48.75 | 6 | 71.3 | 1.1 | 12.7 | 1.2 |
| 1 0 37 | 1.8259 | 49.91 | 6 | 113.4 | 2.5 | 20.6 | 3.0 |
| 1 0 46 | 1.6512 | 55.62 | 6 | 137.4 | 2.9 | 25.9 | 3.9 |
| 0 1 47 | 1.6328 | 56.30 | 6 | 204.2 | 6.3 | 38.6 | 8.6 |
| 1 0 49 | 1.5966 | 57.69 | 6 | 308.0 | 13.5 | 58.7 | 19.1 |
| 0 1 50 | 1.5789 | 58.40 | 6 | 259.6 | 9.3 | 49.7 | 13.4 |
| 1 0 52 | 1.5442 | 59.85 | 6 | 119.0 | 1.9 | 23.0 | 2.8 |
| 0 1 53 | 1.5271 | 60.58 | 6 | 78.5 | 0.8 | 15.2 | 1.2 |
| 1 0 55 | 1.4939 | 62.08 | 6 | 86.2 | 0.9 | 17.0 | 1.4 |
| 0 1 56 | 1.4776 | 62.84 | 6 | 108.8 | 1.4 | 21.4 | 2.2 |
| 0 1 59 | 1.4302 | 65.18 | 6 | 94.5 | 1.0 | 19.2 | 1.7 |
| 0 1 62 | 1.3849 | 67.59 | 6 | 94.7 | 0.9 | 19.6 | 1.7 |
| 1 1 0 | 1.3705 | 68.40 | 6 | 680.4 | 45.4 | 138.8 | 83.4 |
| 1 1 3 | 1.3695 | 68.45 | 12 | 128.6 | 3.2 | 25.4 | 5.6 |

## Limits

Texture, absorption, anomalous scattering and diffuse scattering are left out.
